# Piezoelectricity, polarisation and second harmonics: CrGaS3O12, polymorph F1

The nominal charges in CrGaS3O12 are Cr +3, Ga +3, S +6 and O -2.

Polymorph F1 of CrGaS3O12 has several orderings, and each that is calculated stands for those nearest to it. At 300 K, ordering F1-1 (R-3) stands for 51% and ordering F1-3 (R3) stands for 45% of the polymorph. Orderings that stand for the other 3% weren't taken further.

## Ordering F1-3 (R3)

### Strained cells

The point group 3 has no inversion centre, so a strain can polarise the crystal. The relaxed cell was strained in each of the six ways, in both senses, with the atoms held at their fractional places. Each cell gave its polarisation as a Berry phase, its stress and its forces, in r²SCAN+rVV10 with a Hubbard U of 3.38 eV on Cr in our DFT code, on a mesh of 4×4×4 k-points. Shears are engineering strains, and a positive stress is a tension. The phases are along the cell's three vectors, in cycles, and only their changes mean anything. For each cell our DFT code printed the axis, the mesh, and the electronic, ionic and total phases, and returned the stress in GPa, as xx, yy, zz, yz, xz and xy, and the forces in eV/Å:

```
strain xx +1%
b1 4×4×4 0.30248947 116.69065512 116.99314459
b2 4×4×4 0.44751624 116.54406109 116.99157733
b3 4×4×4 -0.41715835 117.44008160 117.02292326
stress 3.6286 0.9143 1.0388 0.1309 0.0090 0.0031
O1 0.04515 0.01210 0.08808
O2 -0.00559 0.02456 0.01557
O3 -0.03763 0.01430 0.01881
O4 0.03997 0.02616 0.03184
O5 -0.27889 -0.15598 -0.06034
O6 0.55685 -0.13583 -0.09574
O7 -0.49727 0.20180 -0.02089
O8 0.38867 0.18505 -0.01897
O9 -0.04001 0.02933 0.01538
O10 -0.08716 0.00298 -0.03836
O11 0.23397 0.04803 0.14662
O12 -0.12181 0.09008 0.10030
O13 0.47276 -0.20444 0.00170
O14 -0.39725 -0.19010 0.01912
O15 0.02634 -0.00296 -0.00423
O16 -0.21698 -0.02744 -0.12995
O17 0.12881 -0.08245 -0.11210
O18 0.08312 0.00263 0.03327
O19 0.01265 -0.01174 -0.02839
O20 0.04456 -0.02383 -0.02655
O21 -0.03803 -0.01413 -0.07838
O22 -0.03725 -0.02895 -0.02636
O23 0.25021 0.12858 0.04858
O24 -0.55447 0.12801 0.10743
S1 -0.02812 -0.21530 0.02375
S2 0.34369 -0.17413 -0.25241
S3 0.32088 -0.27342 0.05242
S4 -0.35060 0.15427 0.25462
S5 -0.28390 0.28799 -0.04637
S6 0.02587 0.21288 -0.01327
Cr1 0.00406 -0.02208 0.01608
Cr2 0.01221 0.00544 0.00700
Ga1 -0.01361 -0.01023 0.00013
Ga2 -0.00120 0.01882 -0.02836

strain xx -1%
b1 4×4×4 0.30098861 116.69065512 116.99164373
b2 4×4×4 0.44915246 116.54406109 116.99321355
b3 4×4×4 -0.41737850 117.44008160 117.02270310
stress -3.8779 -0.9860 -1.1086 -0.1372 -0.0116 0.0036
O1 -0.03771 -0.01389 -0.08608
O2 0.00509 -0.02603 -0.01514
O3 0.03868 -0.01350 -0.01698
O4 -0.04224 -0.02328 -0.03528
O5 0.29435 0.16818 0.06598
O6 -0.60920 0.15234 0.10451
O7 0.53927 -0.22398 0.02197
O8 -0.41811 -0.20497 0.02257
O9 0.04311 -0.03131 -0.01731
O10 0.09123 -0.00535 0.04115
O11 -0.24636 -0.05225 -0.15756
O12 0.12138 -0.09469 -0.10429
O13 -0.51375 0.22657 0.00007
O14 0.42700 0.21114 -0.02204
O15 -0.02790 0.00457 0.00643
O16 0.22900 0.03071 0.14040
O17 -0.12764 0.08598 0.11627
O18 -0.08825 0.00018 -0.03669
O19 -0.01176 0.01270 0.02801
O20 -0.04639 0.02283 0.02458
O21 0.02966 0.01652 0.07544
O22 0.04173 0.02486 0.02892
O23 -0.26533 -0.13870 -0.05503
O24 0.60455 -0.14404 -0.11854
S1 0.04554 0.23739 -0.02306
S2 -0.38729 0.19240 0.27840
S3 -0.35540 0.30327 -0.05412
S4 0.39532 -0.17228 -0.27891
S5 0.31706 -0.31953 0.04884
S6 -0.04470 -0.23430 0.01324
Cr1 -0.00281 0.02001 -0.01836
Cr2 -0.01289 -0.00580 -0.00443
Ga1 0.01472 0.01098 -0.00021
Ga2 0.00003 -0.01673 0.02732

strain yy +1%
b1 4×4×4 0.30091395 116.69065512 116.99156907
b2 4×4×4 0.44908149 116.54406109 116.99314259
b3 4×4×4 -0.41715844 117.44008160 117.02292316
stress 0.9147 3.6283 1.0388 -0.1304 -0.0094 0.0032
O1 -0.00614 0.00089 -0.00616
O2 -0.00086 -0.06420 0.06513
O3 0.00624 0.01283 0.06350
O4 -0.11575 0.56866 -0.11312
O5 -0.20335 -0.21654 -0.02465
O6 -0.00553 -0.09510 0.01356
O7 -0.04129 0.10971 0.00441
O8 0.15379 0.12872 0.00266
O9 0.03959 -0.64338 -0.03163
O10 -0.03260 -0.25156 0.17571
O11 0.04111 -0.02647 -0.00693
O12 -0.03506 0.13986 0.03974
O13 0.07566 -0.11306 0.00995
O14 -0.15511 -0.12854 -0.00834
O15 -0.02534 0.62732 0.01506
O16 -0.04620 0.00921 -0.00947
O17 0.01972 -0.13932 -0.02801
O18 0.03300 0.23493 -0.17128
O19 -0.00175 0.06328 -0.05939
O20 -0.00467 -0.01293 -0.06285
O21 -0.01434 -0.00134 -0.01109
O22 0.11293 -0.53873 0.11166
O23 0.20790 0.22884 0.03982
O24 0.02782 0.08992 -0.02186
S1 -0.27314 0.22744 -0.14161
S2 -0.18199 0.41664 0.13580
S3 -0.19243 0.00027 -0.17038
S4 0.16266 -0.39110 -0.12560
S5 0.17284 0.00523 0.17687
S6 0.28359 -0.24993 0.14367
Cr1 -0.00356 0.02300 0.01609
Cr2 -0.01214 -0.00551 0.00699
Ga1 0.01360 0.01024 0.00014
Ga2 0.00085 -0.01930 -0.02838

strain yy -1%
b1 4×4×4 0.30256162 116.69065512 116.99321674
b2 4×4×4 0.44759131 116.54406109 116.99165241
b3 4×4×4 -0.41737844 117.44008160 117.02270316
stress -0.9853 -3.8788 -1.1085 0.1378 0.0112 0.0036
O1 0.00568 -0.00221 0.00765
O2 -0.00112 0.06260 -0.06476
O3 -0.00935 -0.00630 -0.06110
O4 0.13027 -0.62337 0.12705
O5 0.21615 0.22104 0.02180
O6 0.00347 0.09578 -0.01368
O7 0.04459 -0.11201 -0.00396
O8 -0.16094 -0.12941 -0.00447
O9 -0.04412 0.71378 0.03573
O10 0.03580 0.26408 -0.19009
O11 -0.04120 0.03395 0.01117
O12 0.03758 -0.14258 -0.04175
O13 -0.07946 0.11430 -0.00984
O14 0.16116 0.12961 0.01146
O15 0.02972 -0.69887 -0.01724
O16 0.04643 -0.01642 0.00593
O17 -0.02130 0.14231 0.02939
O18 -0.03678 -0.24544 0.18462
O19 0.00483 -0.06236 0.05860
O20 0.00763 0.00629 0.06023
O21 0.01430 0.00315 0.00921
O22 -0.12532 0.59011 -0.12655
O23 -0.22065 -0.23234 -0.03925
O24 -0.02730 -0.09155 0.02118
S1 0.29256 -0.26984 0.15695
S2 0.19078 -0.48225 -0.14355
S3 0.20188 -0.00096 0.18773
S4 -0.17003 0.45766 0.13357
S5 -0.18247 -0.00526 -0.19284
S6 -0.30392 0.29458 -0.15749
Cr1 0.00334 -0.01905 -0.01837
Cr2 0.01297 0.00574 -0.00443
Ga1 -0.01474 -0.01097 -0.00022
Ga2 -0.00043 0.01621 0.02734

strain zz +1%
b1 4×4×4 0.30189803 116.69065512 116.99255315
b2 4×4×4 0.44849215 116.54406109 116.99255324
b3 4×4×4 -0.41774117 117.44008160 117.02234043
stress 1.0311 1.0311 3.5603 -0.0002 0.0000 0.0000
O1 0.19755 0.00765 0.45894
O2 -0.09214 -0.17497 0.45891
O3 -0.10545 0.16721 0.45894
O4 0.00598 0.01682 -0.00250
O5 -0.01756 -0.00323 -0.00251
O6 0.01158 -0.01359 -0.00251
O7 0.04775 0.02300 0.06991
O8 -0.00395 -0.05286 0.06990
O9 -0.04380 0.02985 0.06991
O10 -0.04609 -0.16981 0.24469
O11 0.17008 0.04495 0.24471
O12 -0.12401 0.12479 0.24473
O13 -0.04152 -0.02743 -0.06643
O14 -0.00300 0.04968 -0.06642
O15 0.04453 -0.02223 -0.06643
O16 -0.17017 -0.05105 -0.24269
O17 0.12932 -0.12181 -0.24269
O18 0.04086 0.17293 -0.24267
O19 0.08426 0.17562 -0.47124
O20 0.10994 -0.16070 -0.47126
O21 -0.19416 -0.01479 -0.47125
O22 -0.00906 -0.01481 -0.00163
O23 0.01736 -0.00044 -0.00163
O24 -0.00830 0.01526 -0.00163
S1 0.36860 -0.02268 0.16868
S2 -0.20393 -0.30790 0.16865
S3 -0.16468 0.33054 0.16870
S4 0.20415 0.29490 -0.16014
S5 0.15331 -0.32423 -0.16019
S6 -0.35745 0.02937 -0.16018
Cr1 0.00000 0.00000 -0.08051
Cr2 0.00000 0.00000 0.08065
Ga1 0.00000 0.00001 -0.07986
Ga2 0.00000 -0.00001 0.08705

strain zz -1%
b1 4×4×4 0.30158459 116.69065512 116.99223971
b2 4×4×4 0.44817867 116.54406109 116.99223976
b3 4×4×4 -0.41680078 117.44008160 117.02328083
stress -1.1165 -1.1165 -3.7593 0.0002 0.0001 0.0000
O1 -0.21612 -0.00944 -0.49715
O2 0.09986 0.19196 -0.49712
O3 0.11629 -0.18240 -0.49715
O4 -0.00610 -0.01652 0.00051
O5 0.01736 0.00298 0.00051
O6 -0.01125 0.01354 0.00050
O7 -0.05097 -0.02315 -0.07404
O8 0.00543 0.05573 -0.07403
O9 0.04554 -0.03255 -0.07403
O10 0.05117 0.18166 -0.25897
O11 -0.18288 -0.04650 -0.25900
O12 0.13172 -0.13511 -0.25898
O13 0.04445 0.02690 0.07099
O14 0.00108 -0.05195 0.07098
O15 -0.04553 0.02503 0.07098
O16 0.18277 0.05234 0.25645
O17 -0.13674 0.13209 0.25644
O18 -0.04605 -0.18449 0.25642
O19 -0.09085 -0.19316 0.50996
O20 -0.12184 0.17519 0.51000
O21 0.21266 0.01785 0.51000
O22 0.01069 0.01374 0.00313
O23 -0.01724 0.00239 0.00313
O24 0.00655 -0.01613 0.00313
S1 -0.40051 0.02675 -0.19291
S2 0.22342 0.33351 -0.19286
S3 0.17711 -0.36021 -0.19292
S4 -0.22379 -0.31978 0.18505
S5 -0.16504 0.35367 0.18511
S6 0.38882 -0.03393 0.18509
Cr1 -0.00001 -0.00001 0.07614
Cr2 0.00001 0.00002 -0.07839
Ga1 0.00000 -0.00001 0.08079
Ga2 0.00000 0.00001 -0.08773

strain yz +2%
b1 4×4×4 0.30217905 116.69065512 116.99283417
b2 4×4×4 0.44829026 116.54406109 116.99235136
b3 4×4×4 -0.41726714 117.44008160 117.02281446
stress 0.2278 -0.3465 -0.0852 3.0056 0.0123 -0.0210
O1 0.00618 0.10110 0.05450
O2 0.11462 0.28200 -0.47503
O3 -0.09050 0.27198 0.39130
O4 0.04469 -0.22040 0.15044
O5 -0.12698 -0.06644 -0.07457
O6 0.08765 0.01011 -0.08277
O7 0.08097 -0.02805 0.11144
O8 -0.03086 0.00085 -0.00523
O9 0.00975 -0.11047 -0.12189
O10 0.06879 0.50696 -0.49560
O11 0.15854 0.04674 0.11326
O12 -0.26187 0.17459 0.35605
O13 -0.09049 0.02829 -0.11114
O14 -0.01533 -0.05712 0.04080
O15 0.01053 0.05452 0.08791
O16 -0.18784 -0.10228 -0.17282
O17 0.23078 -0.17058 -0.33487
O18 -0.04499 -0.53256 0.53448
O19 -0.08882 -0.25414 0.44199
O20 0.06887 -0.22533 -0.32710
O21 -0.02456 -0.10332 -0.08640
O22 -0.07245 0.23958 -0.16257
O23 0.14748 0.12376 0.10440
O24 -0.05696 -0.01400 0.06323
S1 0.42989 -0.29574 -0.05067
S2 -0.05895 0.36316 -0.63788
S3 -0.36947 -0.43484 0.69589
S4 0.08272 -0.32789 0.67445
S5 0.35418 0.43118 -0.75406
S6 -0.39296 0.27620 0.07320
Cr1 0.04496 0.00924 -0.00168
Cr2 0.02046 0.02585 -0.00073
Ga1 -0.02459 0.00744 0.00205
Ga2 -0.02340 -0.01040 -0.00034

strain yz -2%
b1 4×4×4 0.30134163 116.69065512 116.99199675
b2 4×4×4 0.44833989 116.54406109 116.99240098
b3 4×4×4 -0.41726754 117.44008160 117.02281406
stress -0.3084 0.1897 -0.0846 -2.9831 0.0123 0.0206
O1 -0.00914 -0.09709 -0.05436
O2 -0.10788 -0.26854 0.44595
O3 0.09549 -0.28111 -0.42030
O4 -0.03969 0.20858 -0.15276
O5 0.13248 0.06209 0.06771
O6 -0.08501 -0.00857 0.07837
O7 -0.08108 0.02490 -0.11621
O8 0.03260 0.01077 -0.00772
O9 -0.00242 0.11665 0.10847
O10 -0.06113 -0.46068 0.45275
O11 -0.16602 -0.03722 -0.10898
O12 0.27480 -0.18184 -0.36880
O13 0.08821 -0.02596 0.11466
O14 0.01098 0.04214 -0.02511
O15 -0.01976 -0.05541 -0.07223
O16 0.19704 0.09834 0.17197
O17 -0.24217 0.17809 0.34526
O18 0.03924 0.48652 -0.49159
O19 0.08603 0.24288 -0.41341
O20 -0.07165 0.22946 0.35250
O21 0.02845 0.09952 0.08875
O22 0.06769 -0.22865 0.16473
O23 -0.15531 -0.12415 -0.10130
O24 0.05266 0.01124 -0.05871
S1 -0.43704 0.29157 0.07063
S2 0.08056 -0.34360 0.61325
S3 0.38789 0.37924 -0.67689
S4 -0.10513 0.30837 -0.65046
S5 -0.37003 -0.37520 0.73665
S6 0.39868 -0.27189 -0.09211
Cr1 -0.04746 0.00020 -0.00150
Cr2 -0.02323 -0.02682 -0.00071
Ga1 0.02561 -0.00671 0.00204
Ga2 0.02575 0.00291 -0.00049

strain xz +2%
b1 4×4×4 0.30193309 116.69065512 116.99258821
b2 4×4×4 0.44788384 116.54406109 116.99194493
b3 4×4×4 -0.41726722 117.44008160 117.02281438
stress -0.0577 -0.0609 -0.0844 -0.0112 2.9822 0.2682
O1 0.32686 -0.01037 0.48093
O2 0.16119 0.09482 -0.20747
O3 0.15850 -0.11451 -0.30198
O4 0.03105 0.04448 0.00211
O5 -0.11371 -0.12583 -0.13519
O6 -0.19336 0.08973 0.12629
O7 -0.07315 0.04009 -0.07519
O8 -0.09576 -0.06895 0.12831
O9 0.01957 -0.03373 -0.06865
O10 -0.01146 0.09013 -0.14072
O11 0.40960 0.18034 0.46389
O12 0.29934 -0.25366 -0.34864
O13 0.00110 -0.02750 0.03702
O14 0.07471 0.04539 -0.10765
O15 -0.03554 0.07614 0.08796
O16 -0.40559 -0.18528 -0.47476
O17 -0.35911 0.24682 0.40802
O18 -0.01556 -0.04223 0.09280
O19 -0.13859 -0.05838 0.14997
O20 -0.15923 0.10322 0.30346
O21 -0.27870 0.00428 -0.42564
O22 -0.00041 -0.08792 0.02632
O23 0.10528 0.13230 0.13144
O24 0.24907 -0.07464 -0.15288
S1 0.03520 0.45117 0.75248
S2 -0.57542 -0.04621 -0.41419
S3 0.17630 -0.37018 -0.33088
S4 0.54791 0.04128 0.46191
S5 -0.16468 0.32317 0.33932
S6 -0.00770 -0.44476 -0.80769
Cr1 0.00577 -0.05093 -0.00159
Cr2 0.02774 -0.02133 -0.00074
Ga1 0.00656 0.02474 0.00206
Ga2 -0.00782 0.02832 -0.00042

strain xz -2%
b1 4×4×4 0.30150676 116.69065512 116.99216188
b2 4×4×4 0.44882280 116.54406109 116.99288390
b3 4×4×4 -0.41726747 117.44008160 117.02281413
stress -0.0993 -0.0196 -0.0854 -0.0112 -3.0067 -0.2679
O1 -0.34282 0.00860 -0.51971
O2 -0.15652 -0.09298 0.19790
O3 -0.15597 0.10614 0.29237
O4 -0.03882 -0.04127 -0.00884
O5 0.11706 0.13207 0.13299
O6 0.18468 -0.08456 -0.13094
O7 0.06702 -0.04820 0.05919
O8 0.08739 0.06837 -0.13612
O9 -0.01402 0.02780 0.06131
O10 0.01677 -0.09451 0.14932
O11 -0.44488 -0.19959 -0.50242
O12 -0.28253 0.22874 0.32720
O13 0.01233 0.03483 -0.01727
O14 -0.06758 -0.04489 0.11523
O15 0.03085 -0.07045 -0.08040
O16 0.43915 0.20269 0.51057
O17 0.33746 -0.22402 -0.38346
O18 0.01160 0.04447 -0.10073
O19 0.13458 0.05817 -0.14099
O20 0.15547 -0.09573 -0.29132
O21 0.28815 -0.00064 0.46088
O22 0.00740 0.08737 -0.02196
O23 -0.10755 -0.13515 -0.12802
O24 -0.23690 0.07027 0.15488
S1 -0.08956 -0.43594 -0.76290
S2 0.59417 0.07437 0.44837
S3 -0.17357 0.36698 0.32146
S4 -0.56691 -0.06731 -0.49412
S5 0.16176 -0.32052 -0.33016
S6 0.06214 0.42739 0.81840
Cr1 -0.00329 0.04147 -0.00159
Cr2 -0.02494 0.02233 -0.00069
Ga1 -0.00758 -0.02547 0.00203
Ga2 0.00548 -0.02084 -0.00041

strain xy +2%
b1 4×4×4 0.30084369 116.69065512 116.99149881
b2 4×4×4 0.44740761 116.54406109 116.99146870
b3 4×4×4 -0.41724181 117.44008160 117.02283979
stress -0.0720 -0.0696 -0.0350 -0.0216 0.2689 2.7887
O1 0.05904 0.05084 0.00277
O2 -0.02259 -0.00543 0.08250
O3 0.06543 -0.04260 -0.08379
O4 0.19444 -0.29553 0.04162
O5 -0.41232 -0.50294 -0.14765
O6 -0.33113 0.14182 0.11258
O7 0.49968 -0.27687 0.04419
O8 0.49387 0.43805 -0.04252
O9 -0.12427 0.12818 0.00146
O10 -0.06407 -0.09382 0.05819
O11 0.11388 0.15951 0.15982
O12 0.24660 -0.13049 -0.22633
O13 -0.47704 0.28144 -0.03120
O14 -0.46347 -0.38179 0.00752
O15 0.10682 -0.09157 0.02338
O16 -0.10720 -0.16538 -0.16878
O17 -0.20773 0.12656 0.20122
O18 0.08794 0.06209 -0.02382
O19 0.01123 -0.01264 -0.06285
O20 -0.05461 0.01793 0.05625
O21 -0.05499 -0.05122 0.00325
O22 -0.21301 0.33328 -0.07160
O23 0.40221 0.50315 0.15489
O24 0.28155 -0.13044 -0.09336
S1 -0.43331 -0.63089 0.37369
S2 -0.30049 -0.33689 -0.03061
S3 -0.63920 -0.32667 -0.32713
S4 0.33700 0.31067 0.03655
S5 0.62004 0.34449 0.31753
S6 0.40261 0.58029 -0.36823
Cr1 -0.04314 -0.00876 -0.00068
Cr2 0.01113 -0.02492 0.00159
Ga1 -0.02117 0.02829 0.00010
Ga2 0.03629 0.00227 -0.00049

strain xy -2%
b1 4×4×4 0.30263627 116.69065512 116.99329139
b2 4×4×4 0.44923754 116.54406109 116.99329863
b3 4×4×4 -0.41724270 117.44008160 117.02283891
stress -0.0728 -0.0704 -0.0345 0.0195 -0.2672 -2.8157
O1 -0.05719 -0.04924 -0.00305
O2 0.01560 0.00021 -0.07740
O3 -0.06521 0.04391 0.08201
O4 -0.19693 0.27535 -0.04336
O5 0.45199 0.55047 0.16133
O6 0.32179 -0.13337 -0.11067
O7 -0.46486 0.25656 -0.04150
O8 -0.54336 -0.47078 0.04470
O9 0.12443 -0.12172 -0.00003
O10 0.06856 0.09445 -0.05678
O11 -0.11651 -0.16008 -0.16819
O12 -0.24228 0.11828 0.21671
O13 0.43905 -0.26116 0.02863
O14 0.51366 0.41450 -0.00672
O15 -0.10668 0.08743 -0.02229
O16 0.10781 0.16360 0.17560
O17 0.20435 -0.11300 -0.19172
O18 -0.09101 -0.06368 0.02463
O19 -0.00314 0.01974 0.05585
O20 0.05374 -0.02187 -0.05638
O21 0.05450 0.05125 -0.00286
O22 0.21401 -0.31191 0.06931
O23 -0.43942 -0.54668 -0.17006
O24 -0.27494 0.12062 0.08997
S1 0.47919 0.65409 -0.36169
S2 0.29534 0.33666 0.03821
S3 0.64454 0.38053 0.33995
S4 -0.32938 -0.31170 -0.04262
S5 -0.62513 -0.40066 -0.32929
S6 -0.44862 -0.60339 0.35721
Cr1 0.04102 0.00496 -0.00053
Cr2 -0.01135 0.02526 0.00159
Ga1 0.02124 -0.02835 0.00008
Ga2 -0.03481 -0.00028 -0.00061
```

A change of one cycle is a polarisation of one electron's charge times that vector over the volume. For the strain yy the phases change by -0.00165, 0.00149, 0.00022 over 2%. Multiplying by the unstrained vectors, dividing by 412.31 Å³ and by the strain, and taking 1 e/Å² as 16.022 C/m² gives -0.012, 0.021, 0.003 C/m² along x, y and z. Here and below a 3×6 matrix has the polarisation along x, y and z as rows and the strains xx, yy, zz, yz, xz and xy as columns. With the atoms held, and averaged over the symmetry, the piezoelectric tensor e in C/m² is:

```
 0.012  -0.012   0.000   0.006   0.000  -0.021
-0.021   0.021   0.000   0.000  -0.006  -0.012
 0.003   0.003  -0.013   0.000   0.000   0.000
```

Real atoms don't stay put. The strain's forces on them, Λ, shift them by Φ⁻¹Λ, where Φ is the force constants, and the Born charges turn those shifts into a polarisation. The shifts, in Å for a strain of 1, are the following for one atom of each site, along x, y and z:

| Site | xx | yy | zz | yz | xz | xy |
| --- | --- | --- | --- | --- | --- | --- |
| O1 | -1.52 -0.56 0.65 | 0.55 0.17 -0.35 | -0.31 -1.57 1.34 | 1.87 -0.83 -2.30 | 0.48 -2.11 -0.20 | 0.10 0.73 -0.42 |
| O4 | 0.14 0.61 0.27 | 2.01 1.65 -1.18 | 0.88 0.46 1.08 | -1.65 -0.66 1.34 | -0.61 0.28 1.94 | 0.79 0.15 -0.88 |
| O7 | 0.19 2.13 0.07 | -0.19 2.06 0.67 | 0.07 0.85 1.69 | -0.08 0.20 1.77 | 1.12 0.64 -0.91 | 0.76 -0.95 -0.26 |
| O10 | -1.53 -0.55 -0.57 | -0.86 -0.62 -0.30 | 0.01 0.07 1.01 | 1.36 0.62 -0.36 | 0.53 -2.14 -3.10 | -0.27 -0.74 0.17 |
| O13 | -0.31 -2.30 -0.18 | 0.28 -1.79 -0.51 | -0.14 -0.74 -1.47 | 0.15 -0.10 -1.42 | -1.22 -0.48 0.45 | -0.74 0.95 0.44 |
| O16 | -1.56 0.41 0.47 | -0.44 1.00 0.38 | -0.02 -0.02 -0.95 | -2.07 -1.45 2.69 | 0.00 1.81 -2.35 | 0.59 -0.39 0.09 |
| O19 | 0.76 -0.51 -0.09 | -0.61 -0.71 -0.27 | 1.43 -1.38 -1.45 | -2.40 0.28 -1.05 | 0.43 1.19 1.39 | 0.19 -1.17 -0.47 |
| O22 | -0.35 -0.59 -0.15 | -2.08 -1.57 1.13 | -0.94 -0.56 -1.26 | 1.43 0.71 -1.50 | 0.49 -0.54 -1.80 | -0.56 -0.06 0.59 |
| S1 | 1.14 -0.11 -0.08 | -0.62 -0.07 0.25 | 0.09 0.17 0.04 | 0.48 0.65 0.68 | 0.41 0.31 0.60 | -0.01 -0.46 0.15 |
| S4 | -0.28 -0.03 0.18 | 0.85 0.34 -0.34 | -0.12 0.08 -0.03 | 0.31 -0.94 0.84 | -0.11 0.46 -0.57 | 0.19 0.77 0.36 |
| Cr1 | 0.10 -0.06 -0.32 | -0.10 0.06 -0.32 | 0.00 0.00 -1.29 | -0.50 -0.33 0.00 | -0.33 0.50 0.00 | -0.06 -0.10 0.00 |
| Cr2 | -0.14 0.11 -0.46 | 0.14 -0.11 -0.47 | 0.00 0.00 1.29 | 0.51 0.06 0.00 | 0.06 -0.51 0.00 | 0.11 0.14 0.00 |
| Ga1 | 0.16 -0.11 0.42 | -0.16 0.11 0.42 | 0.00 0.00 -1.42 | -0.64 -0.09 0.00 | -0.09 0.64 0.00 | -0.11 -0.16 0.00 |
| Ga2 | -0.21 -0.04 0.28 | 0.21 0.05 0.28 | 0.00 0.00 1.41 | 0.65 0.37 0.00 | 0.37 -0.65 0.00 | -0.05 0.21 0.00 |

They add this to e, in C/m²:

```
-0.037   0.037   0.000   0.026   0.023  -0.023
-0.023   0.023   0.000   0.023  -0.026   0.037
-0.006  -0.006   0.001   0.000   0.000   0.000
```

So the whole tensor is:

```
-0.024   0.024   0.000   0.032   0.023  -0.044
-0.044   0.044   0.000   0.023  -0.032   0.024
-0.003  -0.003  -0.013   0.000   0.000   0.000
```

Its largest entry has a size of 0.04 ± 0.01 C/m². None of the tests changes it in these digits.

The same shifts lower the elastic constants by ΛᵀΦ⁻¹Λ/V, from a mean of 372.2 GPa for C₁₁, C₂₂ and C₃₃ with the atoms held to 121.5. At zero field, in GPa, they are:

```
122.8   24.7   51.7   -7.0   -3.3    0.0
 24.7  122.8   51.7    7.0    3.3    0.0
 51.7   51.7  118.9    0.0    0.0    0.0
 -7.0    7.0    0.0   48.6    0.0    3.3
 -3.3    3.3    0.0    0.0   48.6   -7.0
  0.0    0.0    0.0    3.3   -7.0   49.1
```

The response to a stress is d = e C⁻¹, in pC/N:

```
-0.19   0.19   0.00   0.67   0.32  -0.90
-0.45   0.45   0.00   0.32  -0.67   0.38
 0.02   0.02  -0.13   0.00   0.00   0.00
```

Over all directions, the largest longitudinal coefficient, the charge on two faces for a force across them, is 0.5 ± 0.1 pC/N, along (0.13, 0.97, 0.21). Worked out again, it changes by 0.01 with every frequency raised by 0.03%, as the tests moved the first frozen mode, with its noise added in quadrature. The strained cells' mesh, cutoff and step weren't tested, and aren't in these error bars. In Kelvin's form, which doubles the shear constants, the lowest eigenvalue of the elastic constants is 58.7 GPa.

The log of the vibrations tells of the spins and the U.

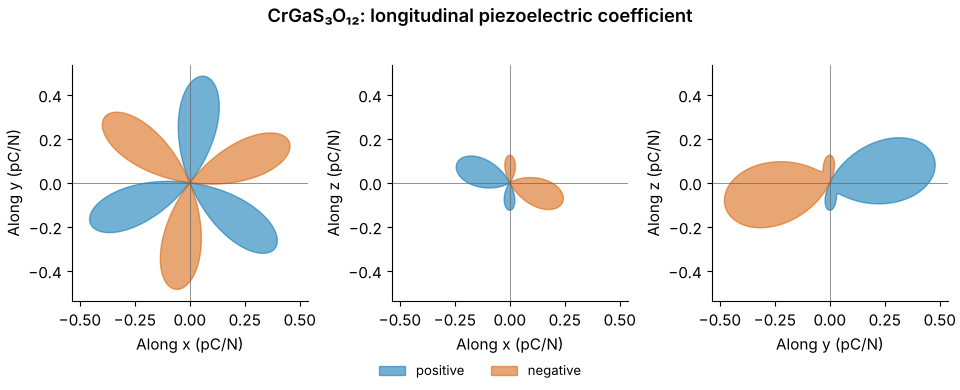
The longitudinal piezoelectric coefficient of ordering F1-3 (R3) in the three Cartesian planes. The distance from the centre is its size along that direction, and the colour its sign. A plane that looks empty has almost none.

### Polarisation

The point group 3 is polar. A polarisation has a meaning only against a non-polar reference, and the nearest centrosymmetric arrangement that was found in this cell needs an atom to move by 2.34 Å, so none is given.

### Second harmonics

The second-harmonic coefficients weren't calculated, since third-order perturbation theory was used only without spin.

These values belong to single orderings and aren't averaged. A disordered crystal that holds each ordering and its inverse equally has no net piezoelectricity, polarisation or second harmonic.

The error bars are numerical, and rounded up. They leave out the functional's own error, which is usually the larger, and all effects of temperature.

```
Our DFT code, r²SCAN+rVV10+U with spin, the stress and forces of a strained cell: 34 atoms (R3 at rest), 4×4×4 k-points, 500 eV, 15 s (median of 12 runs) on one NVIDIA GB200 GPU
```

## Limits

All values are at 0 K, for a single domain.
